# The orderings of K2Ti3Al4SN8 on framework F1

The nominal charges in K2Ti3Al4SN8 are K +1, Ti +4, Al +3, S -2 and N -3. This lists ways in which its elements can be arranged on one framework, each relaxed, atoms and cell together. These energies come from a learned interatomic potential, not from DFT, and are for static structures at zero pressure.

Framework F1 was taken from state S1. In its cell of 36 atoms, Al and Ti share sites, which gives 3003 arrangements. With the shared sites taken as alike it has space group Cm, and 2 symmetry operations map the cell on itself. Symmetry leaves 3003 distinct ones, and all were relaxed. In 631 the atoms left the framework as they relaxed.

The mean cell, in Å and degrees: a 3.149, b 5.342, c 30.229, α 92.2, β 93.0, γ 90.0
Its other atoms, in fractional coordinates:
K 0.657 0.719 0.880
K 0.025 0.643 0.611
K 0.707 0.238 0.982
K 0.076 0.183 0.714
S 0.567 0.678 0.696
S 0.163 0.221 0.893
N 0.753 0.592 0.053
N 0.280 0.696 0.127
N 0.820 0.867 0.199
N 0.362 0.745 0.282
N 0.904 0.927 0.365
N 0.446 0.773 0.449
N 0.987 0.958 0.532
N 0.615 0.034 0.795
N 0.246 0.094 0.052
N 0.792 0.196 0.127
N 0.323 0.367 0.199
N 0.863 0.247 0.282
N 0.405 0.423 0.366
N 0.946 0.278 0.450
N 0.487 0.462 0.533
N 0.115 0.532 0.795
The shared sites:
1 0.757 0.932 0.075
2 0.808 0.525 0.164
3 0.849 0.904 0.256
4 0.394 0.756 0.344
5 0.936 0.937 0.430
6 0.478 0.793 0.515
7 0.607 0.695 0.778
8 0.258 0.437 0.077
9 0.307 0.025 0.164
10 0.350 0.403 0.257
11 0.894 0.258 0.344
12 0.437 0.433 0.431
13 0.979 0.290 0.517
14 0.124 0.201 0.814

Each line gives the elements on the shared sites in that order, the space group before relaxing if it isn't P1, the number of arrangements that symmetry makes the same as this one, the relaxed volume in Å³/atom, and the energy in meV per atom above the lowest state of K2Ti3Al4SN8 that the search found. These are the 100 lowest of the 3003, in no order.

Ti Al Al Al Al Al Al Ti Ti Ti Al Al Ti Ti, Cm, ×1, 13.84, +51.6
Ti Ti Ti Al Al Ti Al Ti Ti Al Al Al Al Al, Cm, ×1, 13.92, +52.6
Al Al Ti Ti Al Ti Al Ti Al Ti Al Al Al Ti, Cm, ×1, 14.22, +61.7
Ti Ti Ti Al Al Ti Ti Ti Al Al Al Al Al Al, Cm, ×1, 13.84, +53.7
Al Al Ti Al Al Al Al Ti Ti Ti Al Al Ti Ti, Cm, ×1, 13.83, +44.4
Al Al Ti Al Al Ti Al Ti Ti Ti Al Al Al Ti, Cm, ×1, 13.83, +45.9
Ti Ti Ti Al Al Al Ti Ti Al Al Al Al Ti Al, Cm, ×1, 13.82, +52.4
Al Al Ti Ti Al Al Al Ti Al Ti Al Al Ti Ti, Cm, ×1, 14.21, +60.4
Ti Ti Ti Al Al Al Al Ti Ti Al Al Al Ti Al, Cm, ×1, 13.90, +51.1
Ti Al Al Al Al Ti Al Ti Ti Ti Al Al Al Ti, Cm, ×1, 13.85, +52.8
Al Ti Ti Al Al Al Al Ti Al Ti Al Al Ti Ti, Cm, ×1, 13.82, +44.7
Ti Al Ti Al Al Ti Ti Ti Ti Al Al Al Al Al, Cm, ×1, 13.83, +55.3
Ti Ti Al Al Al Al Al Ti Al Ti Al Al Ti Ti, Cm, ×1, 13.82, +54.3
Ti Ti Al Al Ti Al Al Ti Ti Al Al Al Al Ti, Cm, ×1, 13.79, +26.1
Ti Ti Al Al Al Ti Al Ti Al Ti Al Al Al Ti, Cm, ×1, 13.84, +55.5
Ti Al Ti Al Al Al Ti Ti Ti Al Al Al Ti Al, Cm, ×1, 13.82, +53.9
Al Ti Ti Al Al Ti Al Ti Al Ti Al Al Al Ti, Cm, ×1, 13.84, +46.1
Ti Ti Ti Al Al Ti Al Al Al Ti Al Al Al Ti, Cm, ×1, 13.83, +44.8, left the framework
Ti Ti Ti Al Al Al Al Al Al Ti Al Al Ti Ti, Cm, ×1, 13.82, +43.4, left the framework
Ti Al Ti Al Al Ti Al Al Ti Ti Al Al Al Ti, Cm, ×1, 13.83, +44.6, left the framework
Ti Ti Al Al Al Al Ti Ti Ti Al Al Al Al Ti, Cm, ×1, 13.73, +41.8
Ti Al Ti Ti Al Al Al Al Al Ti Al Al Ti Ti, Cm, ×1, 14.19, +58.8, left the framework
Ti Al Ti Ti Al Ti Al Al Al Ti Al Al Al Ti, Cm, ×1, 14.21, +60.1
Ti Ti Al Ti Al Al Al Ti Ti Al Al Al Al Ti, Cm, ×1, 13.80, +39.1
Ti Al Ti Al Al Al Al Al Ti Ti Al Al Ti Ti, Cm, ×1, 13.82, +43.2, left the framework
Ti Ti Al Al Al Al Al Ti Ti Al Ti Al Al Ti, Cm, ×1, 13.79, +41.5
Al Ti Al Al Al Al Al Ti Ti Ti Al Al Ti Ti, Cm, ×1, 14.19, +51.6
Ti Al Ti Al Al Ti Al Al Al Ti Ti Al Al Ti, Cm, ×1, 14.21, +60.3
Ti Ti Al Al Al Al Ti Ti Ti Al Al Ti Al Al, Cm, ×1, 13.78, +27.6
Al Ti Al Al Al Ti Al Ti Ti Ti Al Al Al Ti, Cm, ×1, 14.21, +52.9
Ti Al Ti Al Al Al Al Al Al Ti Ti Al Ti Ti, Cm, ×1, 14.19, +58.8, left the framework
Ti Al Ti Al Al Al Al Ti Al Ti Al Al Ti Ti, Cm, ×1, 13.47, +47.4
Al Ti Ti Al Al Ti Ti Ti Ti Al Al Al Al Al, Cm, ×1, 14.19, +51.3
Ti Ti Al Al Al Ti Ti Ti Ti Al Al Al Al Al, Cm, ×1, 13.75, +1.5
Ti Ti Al Al Al Al Ti Ti Ti Al Al Al Ti Al, Cm, ×1, 13.74, 0.0
Al Ti Ti Al Al Al Ti Ti Ti Al Al Al Ti Al, Cm, ×1, 14.17, +49.7
Ti Al Ti Al Al Ti Al Ti Al Ti Al Al Al Ti, Cm, ×1, 13.48, +48.8
Ti Ti Ti Al Al Al Al Ti Ti Al Al Al Al Ti, Cm, ×1, 13.79, +44.1
Ti Ti Ti Al Al Al Ti Al Ti Al Al Al Ti Al, Cm, ×1, 14.16, +50.4
Ti Ti Ti Al Al Ti Ti Al Ti Al Al Al Al Al, Cm, ×1, 14.19, +52.2
Al Ti Ti Al Al Ti Al Al Ti Ti Al Al Al Ti, Cm, ×1, 13.84, +42.7
Ti Ti Al Al Al Ti Al Al Ti Ti Al Al Al Ti, Cm, ×1, 14.20, +49.7
Al Al Ti Al Al Al Al Ti Al Ti Ti Al Ti Ti, Cm, ×1, 14.20, +60.6
Ti Ti Al Al Al Al Al Al Ti Ti Al Al Ti Ti, Cm, ×1, 14.17, +48.2
Al Al Ti Al Al Ti Al Ti Al Ti Ti Al Al Ti, Cm, ×1, 14.22, +61.9
Al Ti Ti Al Al Al Al Al Ti Ti Al Al Ti Ti, Cm, ×1, 13.83, +41.3
Ti Ti Al Al Al Al Ti Ti Ti Ti Al Al Al Al, Cm, ×1, 13.79, +44.8
Ti Ti Al Al Al Ti Al Ti Ti Al Al Al Ti Al, Cm, ×1, 13.87, +47.4
Ti Ti Al Ti Al Al Ti Ti Ti Al Al Al Al Al, Cm, ×1, 13.80, +39.2
Ti Al Ti Ti Al Ti Ti Al Al Ti Al Al Al Al, Cm, ×1, 14.20, +61.4
Ti Al Ti Al Al Al Ti Al Ti Ti Al Al Ti Al, Cm, ×1, 13.81, +43.3, left the framework
Ti Al Ti Al Al Ti Ti Al Ti Ti Al Al Al Al, Cm, ×1, 13.82, +44.8, left the framework
Ti Al Ti Ti Al Al Ti Al Al Ti Al Al Ti Al, Cm, ×1, 14.18, +60.0
Ti Ti Ti Al Al Al Ti Al Al Ti Al Al Ti Al, Cm, ×1, 13.80, +43.6, left the framework
Ti Ti Ti Al Al Al Al Al Ti Ti Al Al Ti Al, Cm, ×1, 13.95, +44.1
Ti Ti Ti Al Al Ti Al Al Ti Ti Al Al Al Al, Cm, ×1, 13.92, +40.1, left the framework
Ti Ti Ti Al Al Ti Ti Al Al Ti Al Al Al Al, Cm, ×1, 13.83, +45.1, left the framework
Ti Ti Al Al Al Ti Ti Ti Al Ti Al Al Al Al, Cm, ×1, 13.83, +56.1
Al Ti Ti Al Al Ti Al Ti Ti Ti Al Al Al Al, Cm, ×1, 13.93, +41.2
Al Ti Ti Al Al Ti Ti Ti Al Ti Al Al Al Al, Cm, ×1, 13.83, +46.4
Ti Ti Al Al Al Ti Al Ti Ti Ti Al Al Al Al, Cm, ×1, 13.92, +52.6
Ti Al Ti Al Al Al Al Ti Ti Al Al Al Ti Ti, Cm, ×1, 13.83, +53.5
Ti Al Ti Al Al Ti Al Ti Ti Al Al Al Al Ti, Cm, ×1, 13.84, +54.7
Al Ti Ti Al Al Al Ti Ti Al Ti Al Al Ti Al, Cm, ×1, 13.82, +44.9
Ti Ti Al Al Al Al Al Ti Ti Ti Al Al Ti Al, Cm, ×1, 13.90, +51.1
Ti Ti Al Al Ti Al Ti Ti Ti Al Al Al Al Al, Cm, ×1, 13.79, +26.0
Ti Ti Al Al Al Al Ti Ti Al Ti Al Al Ti Al, Cm, ×1, 13.81, +54.6
Al Ti Ti Al Al Al Al Ti Ti Ti Al Al Ti Al, Cm, ×1, 13.91, +39.7
Ti Al Al Ti Al Al Ti Al Al Ti Ti Al Ti Al, Cm, ×1, 13.92, +61.7, left the framework
Ti Ti Ti Al Al Al Al Ti Al Al Al Al Ti Ti, Cm, ×1, 13.83, +51.8
Al Al Ti Al Al Ti Ti Ti Ti Ti Al Al Al Al, Cm, ×1, 13.83, +46.1
Ti Al Ti Ti Al Al Al Al Al Al Ti Al Ti Ti, Cm, ×1, 13.91, +61.2, left the framework
Ti Al Al Al Al Ti Ti Ti Ti Ti Al Al Al Al, Cm, ×1, 13.84, +53.6
Al Al Ti Ti Al Al Ti Ti Al Ti Al Al Ti Al, Cm, ×1, 14.19, +61.6
Ti Al Al Al Al Al Ti Ti Ti Ti Al Al Ti Al, Cm, ×1, 13.83, +52.2
Al Al Ti Al Al Al Ti Ti Ti Ti Al Al Ti Al, Cm, ×1, 13.82, +44.7
Ti Ti Ti Al Al Ti Al Ti Al Al Al Al Al Ti, Cm, ×1, 13.85, +53.0
Ti Ti Al Al Al Al Ti Al Ti Ti Al Al Ti Al, Cm, ×1, 14.17, +48.8
Ti Ti Al Al Al Al Al Ti Ti Ti Al Al Al Ti, Cm, ×1, 13.79, +44.4
Al Ti Ti Al Al Al Ti Al Ti Ti Al Al Ti Al, Cm, ×1, 13.82, +40.7
Al Ti Ti Al Al Ti Ti Al Ti Ti Al Al Al Al, Cm, ×1, 13.83, +42.2
Al Al Ti Al Al Al Ti Ti Al Ti Ti Al Ti Al, Cm, ×1, 14.19, +61.8
Ti Ti Al Al Al Ti Ti Al Ti Ti Al Al Al Al, Cm, ×1, 14.19, +50.5
Ti Ti Ti Al Al Ti Al Al Ti Al Al Al Al Ti, Cm, ×1, 14.18, +51.2
Ti Ti Ti Al Al Al Ti Ti Ti Al Al Al Al Al, Cm, ×1, 13.79, +44.5
Ti Ti Ti Al Al Al Al Al Ti Al Al Al Ti Ti, Cm, ×1, 14.17, +49.7
Ti Ti Al Al Al Al Al Ti Ti Al Al Al Ti Ti, Cm, ×1, 13.74, 0.0
Ti Al Ti Al Al Ti Al Ti Ti Ti Al Al Al Al, Cm, ×1, 13.57, +47.4, left the framework
Ti Al Ti Al Al Ti Ti Ti Al Ti Al Al Al Al, Cm, ×1, 13.47, +48.6, left the framework
Al Ti Ti Al Al Al Al Ti Ti Al Al Al Ti Ti, Cm, ×1, 14.18, +49.1
Al Ti Ti Al Al Ti Al Ti Ti Al Al Al Al Ti, Cm, ×1, 14.19, +50.4
Ti Al Ti Al Al Al Ti Ti Al Ti Al Al Ti Al, Cm, ×1, 13.46, +47.4
Ti Ti Al Al Al Ti Al Ti Ti Al Al Al Al Ti, Cm, ×1, 13.75, +1.4
Ti Al Ti Al Al Al Ti Al Al Ti Ti Al Ti Al, Cm, ×1, 14.18, +59.9
Al Ti Al Al Al Ti Ti Ti Ti Ti Al Al Al Al, Cm, ×1, 14.20, +53.9
Ti Ti Ti Al Al Ti Al Ti Al Ti Al Al Al Al, Cm, ×1, 13.57, +47.2, left the framework
Ti Ti Al Al Al Al Al Ti Ti Al Al Ti Al Ti, Cm, ×1, 13.78, +27.7
Ti Al Ti Al Al Ti Ti Al Al Ti Ti Al Al Al, Cm, ×1, 14.21, +61.7
Al Ti Al Al Al Al Ti Ti Ti Ti Al Al Ti Al, Cm, ×1, 14.18, +52.2
Ti Ti Al Al Al Al Ti Ti Ti Al Ti Al Al Al, Cm, ×1, 13.78, +41.7

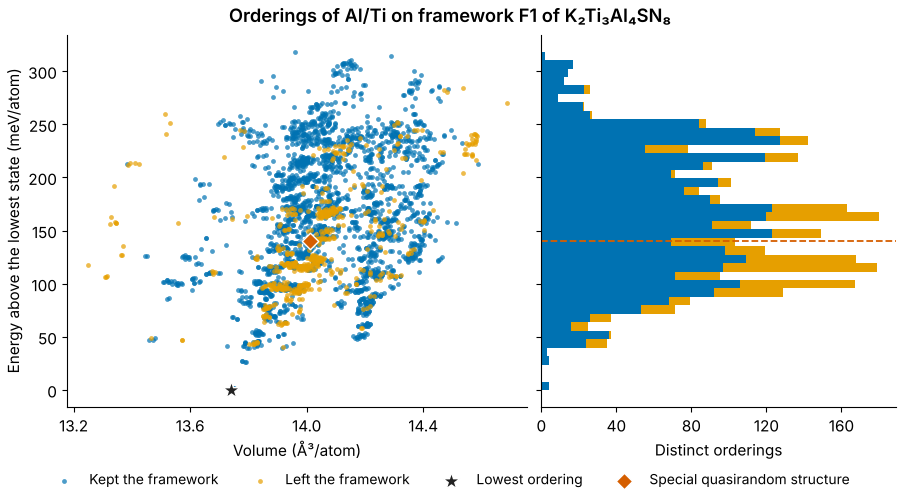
The 3,003 distinct orderings of Al/Ti in the 36-atom cell of framework F1 lie from 0.0 to +318.5 meV/atom once relaxed. The special quasirandom structure lies at +139.9. The mean over all arrangements is +160.9. In 631 the atoms left the framework.
